# Growing a film: the amorphous limit and substrates: Tl2GaRhF6, polymorph S1

The nominal charges in Tl2GaRhF6 are Tl +1, Ga +1, Rh +3 and F -1.

Five copies of S1, of 120 atoms each, were melted in the learned potential at 2000 K, which is superheated and no melting point, and held there for 8 ps. Each liquid was relaxed as it stood, and also cooled from 1500 to 400 K at 34.4 K/ps and then relaxed.

To melt it, the crystal was expanded and heated in steps. The slowest element's mean square displacement in each step, as the median of the five, and then in each held liquid over its second half:
```
1200 K  1.61 Å²
1600 K  3.12 Å²
2000 K  6.42 Å²
in the liquids: 10.5 10.1 8.7 11.6 10.6 Å²
```

Energies in meV/atom at 0 K. Strongest Bragg peak (S1 has 0.73; above 0.5 not counted as a glass). Share of the nominal anions bonded to another one.
```
melt  quench   E - E(S1)  V/V(S1)  Bragg peak  paired anions
   1  at once      +73.9     1.12        0.14           0.00
   2  at once      +49.2     1.14        0.12           0.00
   3  at once      +81.4     1.15        0.15           0.00
   4  at once      +55.1     1.14        0.13           0.00
   5  at once      +62.0     1.12        0.16           0.00  not fully relaxed
   1  cooled       +35.9     1.14        0.14           0.00
   2  cooled       +23.7     1.14        0.15           0.00
   3  cooled       +22.8     1.14        0.13           0.00
   4  cooled       +27.3     1.13        0.13           0.00
   5  cooled       +38.8     1.20        0.15           0.00
at once: 5 glasses, lowest +49.2, mean +64.3, standard deviation 13.3
cooled: 5 glasses, lowest +22.8, mean +29.7, standard deviation 7.3
```

The samples are small and were cooled in picoseconds, so a real amorphous film would lie lower, and the limit is an upper bound. The standard deviation is between melts, and leaves out the error of the potential. Only lattices were compared, with nothing calculated of the interface or of reactions at it. Matches in large cells often arise by chance. The potential's own check rates its energies of these glasses as unusually uncertain.

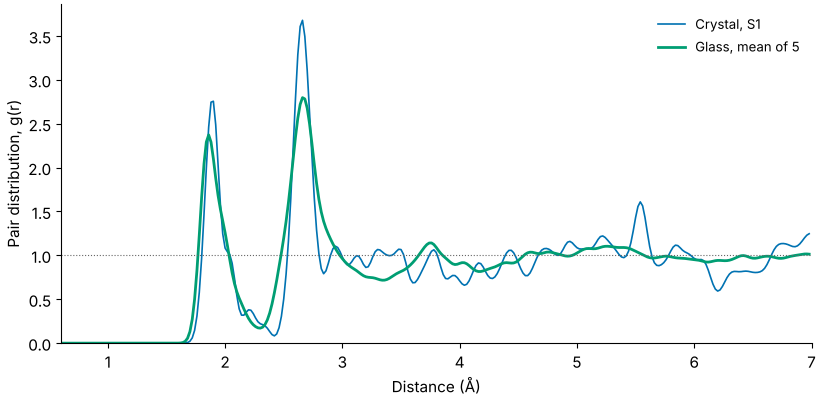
The pair distribution of all atoms in S1 and in the cooled glasses, broadened by 0.05 Å.

Each close polymorph's matches follow. Planes are indexed in the conventional cell on the first line, and a positive strain stretches the film.

```
S1: P-1, a b c 5.553 10.394 11.184, angles 104.8 95.7 93.6, from DFT
substrate  face        film plane  cells, film:substrate  area (Å²)  film's strains (%)
LiF        (0 0 1)     (0 1 1)                      1:12       94.9  +1.92 -1.89
KTaO3      (0 0 1)     (0 1 1)                       1:6       95.1  +2.05 -1.77
GaAs       (0 0 1)     (0 1 1)                       1:6       95.7  +2.38 -1.45
Ge         (0 0 1)     (0 1 1)                       1:6       95.9  +2.46 -1.37
ZnO        (0 0 0 1)   (0 1 -2)                     1:13      117.5  +1.75 -0.02
SiC        (0 0 0 1)   (1 0 0)                      1:14      114.6  +2.88 -0.93
substrates that match: 6 of 29
```

```
S2: Pm, a b c 5.542 13.084 8.605, angles 90.0 92.7 90.0, from DFT
substrate  face        film plane  cells, film:substrate  area (Å²)  film's strains (%)
ZnO        (0 0 0 1)   (0 0 1)                       1:8       72.3  +0.97 -1.23
SrTiO3     (1 1 0)     (0 1 1)                       1:4       85.9  +0.81 -1.77
Pt         (1 1 1)     (0 1 0)                      2:14       93.6  +1.15 -2.90
KTaO3      (0 0 1)     (0 1 0)                       2:6       95.1  +2.89 -2.95
BaF2       (0 0 1)     (1 0 0)                       1:6      114.1  +1.34 -0.03
KCl        (0 0 1)     (1 0 0)                       1:6      116.5  +2.40 +1.01
substrates that match: 10 of 29, the first 6 shown
```

```
S3: P1, a b c 5.536 8.605 13.205, angles 85.8 82.2 88.0, from DFT
substrate  face        film plane  cells, film:substrate  area (Å²)  film's strains (%)
LiF        (0 0 1)     (0 0 1)                       1:6       47.5  +2.38 -2.65
KTaO3      (0 0 1)     (0 0 1)                       2:6       95.1  +2.51 -2.53
GaAs       (0 0 1)     (0 0 1)                       2:6       95.7  +2.84 -2.21
Ge         (0 0 1)     (0 0 1)                       2:6       95.9  +2.92 -2.13
substrates that match: 4 of 29
```

```
S6: P-1, a b c 5.570 10.846 10.919, angles 106.2 90.5 92.4, from DFT
substrate  face        film plane  cells, film:substrate  area (Å²)  film's strains (%)
GaP        (0 0 1)     (0 1 0)                       1:4       59.2  -0.28 -2.44
Si         (0 0 1)     (0 1 0)                       1:4       59.1  -0.36 -2.53
CaF2       (0 0 1)     (0 1 0)                       1:4       58.6  -0.76 -2.92
SrTiO3     (0 0 1)     (0 1 0)                       1:4       60.7  +1.05 -1.15
NaCl       (0 0 1)     (0 1 0)                       1:4       61.6  +1.78 -0.43
ZnO        (0 0 0 1)   (0 1 -1)                      1:8       72.3  +2.00 -2.55
substrates that match: 12 of 29, the first 6 shown
```

```
S880: Fm-3m, a b c 8.474 8.474 8.474, angles 90.0 90.0 90.0, from DFT
substrate  face        film plane  cells, film:substrate  area (Å²)  film's strains (%)
MgO        (1 1 1)     (1 1 1)                       1:4       30.4  -1.19 -1.19
SiC        (0 0 0 1)   (1 1 1)                       1:4       32.7  +2.60 +2.60
InP        (0 0 1)     (1 0 0)                       1:2       34.7  -1.76 -1.76
BaF2       (0 0 1)     (1 0 0)                       1:2       38.0  +2.90 +2.90
LiF        (0 0 1)     (1 0 0)                       2:9       71.2  -0.44 -0.44
CaF2       (0 0 1)     (1 0 0)                       2:5       73.2  +1.00 +1.00
substrates that match: 11 of 29, the first 6 shown
```

```
S5: C2/m, a b c 17.173 13.297 5.504, angles 90.0 91.4 90.0, from DFT
substrate  face        film plane  cells, film:substrate  area (Å²)  film's strains (%)
GaP        (0 0 1)     (1 1 0)                       1:4       59.2  +0.69 -1.67
Si         (0 0 1)     (1 1 0)                       1:4       59.1  +0.61 -1.76
CaF2       (0 0 1)     (1 1 0)                       1:4       58.6  +0.21 -2.15
SrTiO3     (0 0 1)     (1 1 0)                       1:4       60.7  +2.03 -0.37
NaCl       (0 0 1)     (1 1 0)                       1:4       61.6  +2.77 +0.35
ZnO        (0 0 0 1)   (1 0 0)                       1:8       72.3  +1.67 -2.81
substrates that match: 13 of 29, the first 6 shown
```

```
S8: P1, a b c 5.566 8.599 13.115, angles 90.1 91.2 93.0, from DFT
substrate  face        film plane  cells, film:substrate  area (Å²)  film's strains (%)
ZnO        (0 0 0 1)   (0 1 0)                       1:8       72.3  +1.01 -1.90
SrTiO3     (1 1 0)     (0 1 1)                       1:4       85.9  -0.25 -1.39
KTaO3      (1 1 0)     (0 1 1)                       1:4       89.7  +1.92 +0.76
GaP        (1 1 0)     (0 1 1)                       1:4       83.7  -1.56 -2.68
Si         (1 1 0)     (0 1 1)                       1:4       83.5  -1.64 -2.76
GaAs       (1 1 0)     (0 1 1)                       1:4       90.3  +2.25 +1.09
substrates that match: 11 of 29, the first 6 shown
```

```
S9: Pm, a b c 5.533 13.082 8.661, angles 90.0 93.5 90.0, from DFT
substrate  face        film plane  cells, film:substrate  area (Å²)  film's strains (%)
ZnO        (0 0 0 1)   (0 0 1)                       1:8       72.3  +1.13 -1.21
SrTiO3     (1 1 0)     (0 1 1)                       1:4       85.9  +1.18 -2.14
TiO2       (1 1 0)     (0 1 0)                       2:5       95.6  +2.57 -2.54
Pt         (1 1 1)     (0 1 0)                      2:14       93.6  +0.71 -2.89
BaF2       (0 0 1)     (1 0 0)                       1:6      114.1  +0.68 -0.02
KCl        (0 0 1)     (1 0 0)                       1:6      116.5  +1.74 +1.03
substrates that match: 6 of 29
```

Those substrates' conventional cells, in Å, as relaxed in r²SCAN+rVV10:
```
LiF      Fm-3m     3.977 3.977 3.977
KTaO3    Pm-3m     3.982 3.982 3.982
GaAs     F-43m     5.649 5.649 5.649
Ge       Fd-3m     5.654 5.654 5.654
ZnO      P6_3mc    3.231 3.231 5.201
SiC      P6_3mc    3.074 3.074 10.063
SrTiO3   Pm-3m     3.897 3.897 3.897
Pt       Fm-3m     3.929 3.929 3.929
BaF2     Fm-3m     6.166 6.166 6.166
KCl      Fm-3m     6.230 6.230 6.230
GaP      F-43m     5.439 5.439 5.439
Si       Fd-3m     5.434 5.434 5.434
CaF2     Fm-3m     5.413 5.413 5.413
NaCl     Fm-3m     5.551 5.551 5.551
MgO      Fm-3m     4.187 4.187 4.187
InP      F-43m     5.887 5.887 5.887
TiO2     P4_2/mnm  4.583 4.583 2.951
```
